# Phonon polaritons: KRb3Ca6Au2F18, polymorph F1

The nominal charges in KRb3Ca6Au2F18 are K +1, Rb +1, Ca +2, Au +1 and F -1.

## Ordering F1-1 (P2_1)

It stands for 82% of the polymorph at 300 K. Its modes are its own, so what follows isn't averaged with other orderings.

The modes are from r²SCAN+rVV10, and the response to a field from r²SCAN, in our DFT code.

Light and a polar vibration of the same frequency mix into a phonon polariton. Its wave vector is k = 2πν√ε(ν), where ε(ν) is ε∞ plus each mode's S/(ν₀² − ν²). The strengths S follow from the Born charges and the modes, and are printed in the log of the infrared spectrum.

With ε∞ of 2.520, 2.339 and 2.367 along x, y and z, and without damping, these give the following. A dash marks a negative permittivity, at which no wave travels. Only the diagonal is used, which is approximate in a crystal of this low symmetry.

| cm⁻¹ | ε xx | ε yy | ε zz | k/2π along x, y, z's fields (cm⁻¹) |
| --- | --- | --- | --- | --- |
| 10.4 | 5.90 | 7.65 | 6.97 | 25 29 27 |
| 20.4 | 6.02 | 7.92 | 7.16 | 50 57 55 |
| 30.4 | 5.96 | 6.33 | 7.16 | 74 76 81 |
| 40.4 | 7.01 | 7.89 | 7.90 | 107 113 114 |
| 50.4 | 5.90 | 9.35 | 5.93 | 122 154 123 |
| 60.4 | 8.56 | 6.69 | 8.50 | 177 156 176 |
| 70.4 | 5.85 | 12.53 | 7.69 | 170 249 195 |
| 80.4 | 6.15 | 5.49 | 8.98 | 199 188 241 |
| 90.4 | 4.65 | -0.49 | 11.40 | 195 – 305 |
| 100.4 | 5.46 | 2.94 | -3.95 | 235 172 – |
| 110.4 | 5.62 | 5.47 | 18.78 | 262 258 478 |
| 120.4 | 6.06 | 7.44 | 2.42 | 296 328 187 |
| 130.4 | 6.18 | -3.07 | 5.87 | 324 – 316 |
| 140.4 | 6.59 | 7.83 | 7.16 | 360 393 376 |
| 150.4 | 7.02 | 3.24 | 12.25 | 398 271 526 |
| 160.4 | 8.22 | 46.33 | 21.30 | 460 1092 740 |
| 170.4 | 8.91 | 5.29 | 3.70 | 509 392 328 |
| 180.4 | 12.56 | 8.18 | 7.50 | 639 516 494 |
| 190.4 | 3.21 | -71.66 | -0.61 | 341 – – |
| 200.4 | -30.59 | 0.05 | -20.71 | – 46 – |
| 210.4 | 4.09 | 569.77 | 2.86 | 425 5022 356 |
| 220.4 | 3.27 | 12.17 | 6.95 | 398 769 581 |
| 230.4 | 5.67 | 9.94 | 6.15 | 549 726 571 |
| 240.4 | 11.46 | -0.29 | 9.42 | 814 – 738 |
| 250.4 | 30.64 | -8.39 | 2.13 | 1386 – 365 |
| 260.4 | 16.38 | -0.05 | 8.54 | 1054 – 761 |
| 270.4 | -8.85 | 8.80 | 2.57 | – 802 433 |
| 280.4 | -9.02 | 5.04 | 5.65 | – 629 667 |
| 290.4 | 7.32 | 4.77 | 8.14 | 785 634 829 |
| 300.4 | 21.18 | -0.82 | 10.29 | 1382 – 963 |
| 310.4 | 13.09 | 0.04 | -25.15 | 1123 60 – |
| 320.4 | 43.83 | 4.97 | -8.42 | 2121 715 – |
| 330.4 | -2.15 | 3.12 | -3.16 | – 584 – |
| 340.4 | -10.17 | 6.72 | 2.77 | – 882 567 |
| 350.4 | -5.47 | 29.21 | 1.28 | – 1894 397 |
| 360.4 | -5.77 | -20.17 | -0.84 | – – – |
| 370.4 | -12.56 | -6.52 | -251.27 | – – – |
| 380.4 | -1.87 | -3.51 | -0.96 | – – – |
| 390.4 | -1.21 | -1.22 | 1.30 | – – 446 |
| 400.4 | -0.73 | 1.26 | 26.64 | – 449 2067 |
| 410.4 | -0.35 | 10.78 | -1.36 | – 1347 – |
| 420.4 | -0.05 | -1.72 | 1.04 | – – 429 |
| 430.4 | 0.18 | -0.68 | 0.15 | 181 – 167 |
| 440.4 | 0.40 | -0.09 | -4.17 | 280 – – |
| 450.4 | 0.54 | 0.43 | -1.55 | 332 294 – |
| 460.4 | 0.68 | -0.56 | -1.78 | 381 – – |
| 470.4 | 0.84 | 0.63 | -0.03 | 432 374 – |
| 480.4 | 0.96 | 0.96 | 0.35 | 471 470 283 |
| 490.4 | 1.07 | 1.30 | 0.81 | 508 560 442 |
| 500.4 | 1.16 | 1.71 | 0.74 | 539 654 432 |
| 510.4 | 1.27 | 1.07 | 1.11 | 576 528 538 |
| 520.4 | 1.33 | 3.89 | 1.12 | 599 1027 552 |
| 530.4 | 1.42 | -2.82 | 1.49 | 633 – 648 |
| 540.4 | 0.34 | -0.07 | -8.29 | 314 – – |
| 550.4 | 1.43 | 0.50 | 0.73 | 659 388 471 |
| 560.4 | 1.51 | 0.77 | 1.02 | 689 491 566 |
| 570.4 | 1.57 | 0.94 | 1.16 | 714 553 614 |
| 580.4 | 1.61 | 1.07 | 1.26 | 737 599 650 |
| 590.4 | 1.66 | 1.16 | 1.33 | 760 637 681 |
| 600.4 | 1.70 | 1.24 | 1.39 | 782 669 708 |
| 610.4 | 1.73 | 1.31 | 1.45 | 803 699 734 |
| 620.4 | 1.77 | 1.37 | 1.49 | 824 726 758 |
| 630.4 | 1.80 | 1.42 | 1.54 | 845 752 781 |
| 640.4 | 1.83 | 1.47 | 1.58 | 865 776 804 |
| 650.4 | 1.85 | 1.51 | 1.61 | 885 799 825 |
| 660.4 | 1.88 | 1.55 | 1.64 | 905 822 847 |
| 670.4 | 1.90 | 1.58 | 1.67 | 924 844 867 |
| 680.4 | 1.92 | 1.62 | 1.70 | 944 865 887 |

Where some of the whole tensor's principal values are negative and others positive the crystal is hyperbolic, and guides light on cones. These are the ranges over which the number of negative values stays the same, leaving out those narrower than 3 cm⁻¹:

| From (cm⁻¹) | To (cm⁻¹) | Signs |
| --- | --- | --- |
| 237 | 240 | one principal value negative |
| 252 | 255 | one principal value negative |
| 263 | 267 | one principal value negative |
| 267 | 271 | one principal value negative |
| 313 | 319 | one principal value negative |
| 337 | 342 | one principal value negative |
| 342 | 346 | two negative |
| 346 | 351 | one principal value negative |
| 366 | 370 | two negative |
| 373 | 377 | all three negative |
| 377 | 382 | all three negative |
| 382 | 386 | two negative |
| 388 | 396 | two negative |
| 404 | 412 | two negative |
| 412 | 415 | all three negative |
| 415 | 423 | two negative |
| 424 | 428 | one principal value negative |
| 430 | 434 | one principal value negative |
| 436 | 442 | two negative |
| 442 | 445 | one principal value negative |
| 446 | 458 | one principal value negative |
| 462 | 471 | one principal value negative |
| 526 | 540 | one principal value negative |
| 541 | 544 | one principal value negative |

A flat face binds a surface polariton near where ε rises through −1, and a small sphere resonates where it rises through −2. Taking each axis as if it were isotropic, and leaving out crossings that lie within 1 cm⁻¹ of a mode with strength along that axis:

| Axis | ε = −1 (cm⁻¹) | ε = −2 (cm⁻¹) |
| --- | --- | --- |
| x | 190, 203, 227, 276, 283, 298, 302, 331, 394 | 189, 202, 226, 276, 283, 297, 302, 330, 358, 379 |
| y | 75, 90, 131, 146, 156, 193, 200, 226, 240, 245, 254, 259, 296, 309, 328, 392, 403, 423, 427, 460, 534 | 75, 90, 131, 193, 226, 240, 245, 253, 258, 295, 309, 386, 419, 532 |
| z | 94, 101, 158, 190, 202, 228, 235, 245, 266, 268, 296, 326, 345, 360, 363, 372, 380, 387, 412, 430, 444, 453, 461, 542 | 101, 115, 158, 190, 202, 228, 235, 244, 256, 265, 268, 296, 319, 321, 325, 332, 344, 360, 371, 379, 409, 430, 443, 449, 541 |

With a break of under 0.5 cm⁻¹ taken as none, the widest band in which ε is under −1 is 359.0–394.1 cm⁻¹ along x, 356.3–376.7 cm⁻¹ along y and 308.0–319.1 cm⁻¹ along z. Such a band can end within 1 cm⁻¹ of a mode, and so at a crossing that the table leaves out.

Along y the end at 376.7 cm⁻¹ is only a weak mode's break. With breaks of under 2 cm⁻¹ passed over, as a little damping would close them, the band goes on to 391.6 cm⁻¹.

Along z the end at 319.1 cm⁻¹ is only a weak mode's break. With breaks of under 2 cm⁻¹ passed over, as a little damping would close them, the band goes on to 334.8 cm⁻¹.

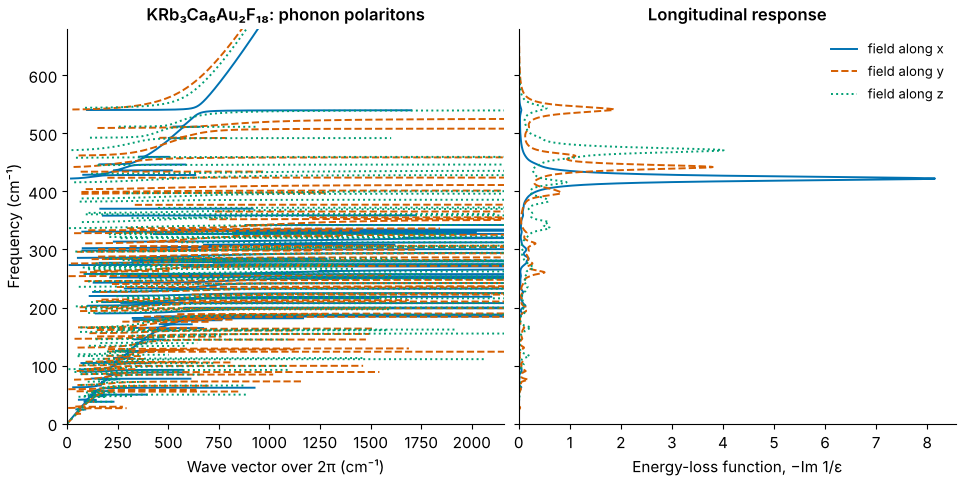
Left: the dispersion of light in ordering F1-1 (P2_1), without damping, for a field along each Cartesian axis. No wave travels where a curve is missing. Right: the energy-loss function with the assumed widths, which peaks at the longitudinal frequencies.

The widest ranges over which it is hyperbolic without a break, on a grid with steps of 0.11 cm⁻¹, are 337–359, 526–544 and 388–402 cm⁻¹.

## Ordering F1-10 (P1)

It stands for 13% of the polymorph at 300 K. Its modes are its own, so what follows isn't averaged with other orderings.

The modes are from r²SCAN+rVV10, and the response to a field from r²SCAN, in our DFT code.

Light and a polar vibration of the same frequency mix into a phonon polariton. Its wave vector is k = 2πν√ε(ν), where ε(ν) is ε∞ plus each mode's S/(ν₀² − ν²). The strengths S follow from the Born charges and the modes, and are printed in the log of the infrared spectrum.

With ε∞ of 2.513, 2.360 and 2.338 along x, y and z, and without damping, these give the following. A dash marks a negative permittivity, at which no wave travels. Only the diagonal is used, which is approximate in a crystal of this low symmetry.

| cm⁻¹ | ε xx | ε yy | ε zz | k/2π along x, y, z's fields (cm⁻¹) |
| --- | --- | --- | --- | --- |
| 10.4 | 10.56 | 15.08 | 7.66 | 34 40 29 |
| 20.4 | 5.91 | 7.32 | 8.06 | 50 55 58 |
| 30.4 | 6.10 | 6.97 | 5.47 | 75 80 71 |
| 40.4 | 5.49 | 7.19 | 7.74 | 95 108 112 |
| 50.4 | 6.53 | 8.04 | 9.69 | 129 143 157 |
| 60.4 | 6.96 | 8.78 | 11.18 | 159 179 202 |
| 70.4 | 5.75 | 2.78 | -1.31 | 169 117 – |
| 80.4 | 5.74 | 8.59 | 7.66 | 193 236 222 |
| 90.4 | 3.98 | 2.72 | 2.50 | 180 149 143 |
| 100.4 | 5.99 | 10.54 | 5.54 | 246 326 236 |
| 110.4 | 5.88 | 24.25 | 5.82 | 268 544 266 |
| 120.4 | 6.08 | 8.41 | 21.29 | 297 349 556 |
| 130.4 | 6.39 | 5.95 | 5.34 | 330 318 301 |
| 140.4 | 6.39 | -27.22 | 7.06 | 355 – 373 |
| 150.4 | 7.32 | 8.34 | 7.63 | 407 434 415 |
| 160.4 | 8.50 | 1.25 | 0.38 | 468 179 98 |
| 170.4 | 8.72 | 7.63 | 7.18 | 503 471 457 |
| 180.4 | 14.16 | 10.22 | 10.29 | 679 577 579 |
| 190.4 | 4.02 | -1.45 | -231.21 | 382 – – |
| 200.4 | 28.93 | -10.64 | 6.67 | 1078 – 518 |
| 210.4 | -2.76 | 0.68 | 3.76 | – 173 408 |
| 220.4 | 3.13 | 5.42 | 12.47 | 390 513 778 |
| 230.4 | 5.34 | 16.45 | 11.98 | 532 934 798 |
| 240.4 | 4.74 | 6.27 | -54.86 | 523 602 – |
| 250.4 | 3.61 | -0.36 | -22.08 | 476 – – |
| 260.4 | 10.83 | -22.77 | 0.47 | 857 – 179 |
| 270.4 | 3.79 | 3.11 | 15.28 | 526 477 1057 |
| 280.4 | -6.05 | 3.88 | 3.20 | – 552 501 |
| 290.4 | 6.08 | 5.51 | 7.61 | 716 682 801 |
| 300.4 | -0.90 | 9.33 | 1.00 | – 918 300 |
| 310.4 | 15.99 | -31.91 | -0.10 | 1241 – – |
| 320.4 | 48.76 | -4.91 | 6.07 | 2237 – 789 |
| 330.4 | -13.78 | -2.71 | 3.82 | – – 646 |
| 340.4 | -9.37 | 3.47 | 6.45 | – 634 865 |
| 350.4 | -5.31 | 1.65 | 44.07 | – 451 2326 |
| 360.4 | -5.33 | 4.45 | -16.11 | – 760 – |
| 370.4 | -4.48 | -20.91 | -5.88 | – – – |
| 380.4 | -1.97 | -0.21 | -3.50 | – – – |
| 390.4 | -1.25 | 0.69 | -1.04 | – 325 – |
| 400.4 | -0.77 | -1.91 | 1.88 | – – 550 |
| 410.4 | -0.36 | -0.97 | 17.00 | – – 1692 |
| 420.4 | -0.06 | 1.19 | -1.81 | – 458 – |
| 430.4 | -0.32 | -71.36 | -2.09 | – – – |
| 440.4 | 0.39 | -2.24 | -0.09 | 275 – – |
| 450.4 | 0.53 | -1.72 | 0.28 | 328 – 239 |
| 460.4 | 0.70 | -0.14 | 0.76 | 386 – 401 |
| 470.4 | 0.84 | 0.20 | 0.83 | 432 211 428 |
| 480.4 | 0.95 | 0.19 | 0.84 | 469 210 440 |
| 490.4 | 1.06 | 0.63 | 1.19 | 506 388 534 |
| 500.4 | 1.16 | 0.33 | 1.51 | 539 286 615 |
| 510.4 | 1.26 | 0.93 | 2.18 | 572 492 754 |
| 520.4 | 1.31 | 0.98 | 2.42 | 595 514 809 |
| 530.4 | 1.42 | 1.13 | -17.54 | 632 563 – |
| 540.4 | 1.65 | 2.13 | -0.33 | 693 789 – |
| 550.4 | 1.31 | 0.41 | 0.30 | 631 353 301 |
| 560.4 | 1.47 | 0.96 | 0.69 | 679 550 465 |
| 570.4 | 1.54 | 1.14 | 0.90 | 708 608 540 |
| 580.4 | 1.59 | 1.24 | 1.04 | 733 647 592 |
| 590.4 | 1.64 | 1.32 | 1.15 | 756 679 632 |
| 600.4 | 1.68 | 1.39 | 1.23 | 778 707 666 |
| 610.4 | 1.72 | 1.44 | 1.30 | 800 733 697 |
| 620.4 | 1.75 | 1.49 | 1.37 | 821 757 725 |
| 630.4 | 1.78 | 1.53 | 1.42 | 842 780 751 |
| 640.4 | 1.81 | 1.57 | 1.47 | 862 803 776 |
| 650.4 | 1.84 | 1.61 | 1.51 | 883 824 799 |
| 660.4 | 1.87 | 1.64 | 1.55 | 902 846 822 |
| 670.4 | 1.89 | 1.67 | 1.58 | 922 866 844 |
| 680.4 | 1.91 | 1.70 | 1.62 | 941 886 865 |

Where some of the whole tensor's principal values are negative and others positive the crystal is hyperbolic, and guides light on cones. These are the ranges over which the number of negative values stays the same, leaving out those narrower than 3 cm⁻¹:

| From (cm⁻¹) | To (cm⁻¹) | Signs |
| --- | --- | --- |
| 158 | 161 | one principal value negative |
| 187 | 190 | one principal value negative |
| 232 | 236 | one principal value negative |
| 251 | 255 | one principal value negative |
| 294 | 297 | one principal value negative |
| 337 | 341 | one principal value negative |
| 346 | 351 | one principal value negative |
| 364 | 370 | two negative |
| 372 | 377 | all three negative |
| 381 | 385 | two negative |
| 385 | 389 | all three negative |
| 389 | 395 | two negative |
| 403 | 411 | two negative |
| 414 | 424 | two negative |
| 424 | 428 | one principal value negative |
| 430 | 434 | two negative |
| 437 | 441 | two negative |
| 441 | 445 | one principal value negative |
| 446 | 461 | one principal value negative |
| 463 | 469 | one principal value negative |
| 475 | 479 | one principal value negative |
| 529 | 544 | one principal value negative |
| 545 | 550 | one principal value negative |

A flat face binds a surface polariton near where ε rises through −1, and a small sphere resonates where it rises through −2. Taking each axis as if it were isotropic, and leaving out crossings that lie within 1 cm⁻¹ of a mode with strength along that axis:

| Axis | ε = −1 (cm⁻¹) | ε = −2 (cm⁻¹) |
| --- | --- | --- |
| x | 188, 202, 278, 300, 331, 395 | 188, 202, 277, 300, 331, 380 |
| y | 141, 160, 189, 227, 235, 264, 308, 325, 345, 379, 388, 401, 433, 442, 454, 547 | 159, 189, 227, 234, 264, 308, 325, 331, 344, 377, 387, 400, 407, 432, 441, 450, 546 |
| z | 160, 195, 246, 296, 300, 308, 356, 391, 403, 426, 537 | 160, 246, 258, 295, 308, 356, 377, 403, 420, 535 |

With a break of under 0.5 cm⁻¹ taken as none, the widest band in which ε is under −1 is 369.7–394.5 cm⁻¹ along x, 309.0–318.6 cm⁻¹ along y and 411.2–425.8 cm⁻¹ along z. Such a band can end within 1 cm⁻¹ of a mode, and so at a crossing that the table leaves out.

Along y the end at 318.6 cm⁻¹ is only a weak mode's break. With breaks of under 2 cm⁻¹ passed over, as a little damping would close them, the band goes on to 334 cm⁻¹.

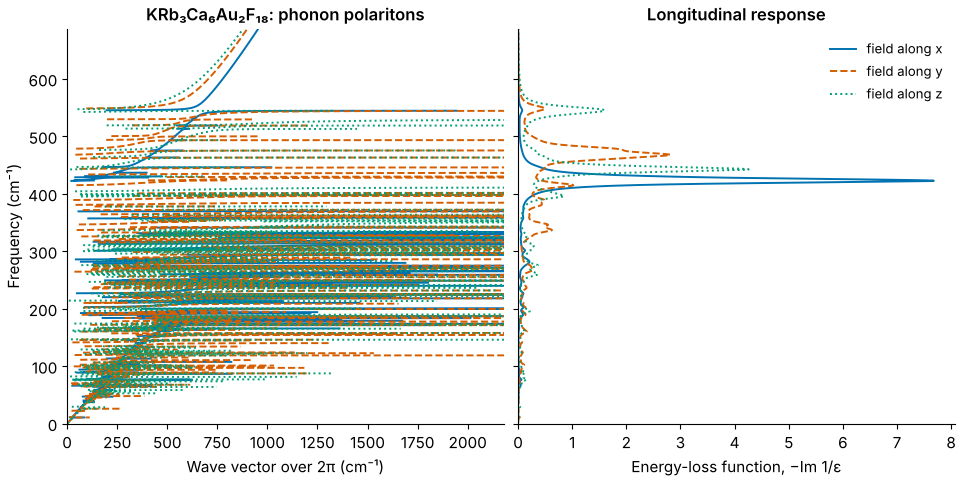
Left: the dispersion of light in ordering F1-10 (P1), without damping, for a field along each Cartesian axis. No wave travels where a curve is missing. Right: the energy-loss function with the assumed widths, which peaks at the longitudinal frequencies.

The widest ranges over which it is hyperbolic without a break, on a grid with steps of 0.11 cm⁻¹, are 414–445, 336–359 and 249–265 cm⁻¹.
